# Local structure and the atoms' vibrations: Sr2HSN, polymorph S4

The nominal charges in Sr2HSN are Sr +2, H +1, S -2 and N -3.

The phonons here are calculated in the learned interatomic potential that was used for the structure search.

Total scattering and X-ray absorption fine structure see distances between atoms, blurred by vibration. Neighbours tend to move together, so the blur is less than their separate motions would give. For two atoms joined by the unit vector d, the mean square relative displacement is σ² = d·U₁·d + d·U₂·d − 2⟨(d·u₁)(d·u₂)⟩, where U is an atom's own mean square displacement and the last term is summed over all the phonons with their phases.

## Polymorph S4

The phonons are the learned potential's, from a supercell of 280 atoms and a mesh of 18×12×8 wave vectors. Distances are those of its static structure, with no thermal expansion.

### Near contacts

Each row is a set of contacts that symmetry makes equal, in the first shell of its two elements. Two elements are listed if their shortest distance is within 1.25 times the larger of their nearest-neighbour distances. A shell ends at the widest gap in their distances that begins within 1.35 times the shortest. σ² is in Å². The last column is the share of the two atoms' separate motion at 300 K that their moving together removes.

| Pair | Length (Å) | In the primitive cell | σ² at 20 K | σ² at 100 K | σ² at 200 K | σ² at 300 K | σ² at 450 K | σ² at 600 K | Correlation |
| --- | --- | --- | --- | --- | --- | --- | --- | --- | --- |
| H–N | 1.034 | 2 | 0.0055 | 0.0055 | 0.0055 | 0.0055 | 0.0055 | 0.0055 | 79% |
| H–S | 3.144 | 4 | 0.0217 | 0.0238 | 0.0292 | 0.0362 | 0.0481 | 0.0609 | 4% |
| Sr–H | 2.654 | 4 | 0.0299 | 0.0304 | 0.0327 | 0.0371 | 0.0463 | 0.0569 | 27% |
| Sr–H | 2.708 | 2 | 0.0171 | 0.0183 | 0.0209 | 0.0243 | 0.0307 | 0.0378 | 23% |
| Sr–H | 2.998 | 4 | 0.0281 | 0.0298 | 0.0342 | 0.0407 | 0.0527 | 0.0659 | 15% |
| Sr–H | 3.455 | 2 | 0.0091 | 0.0093 | 0.0102 | 0.0115 | 0.0139 | 0.0164 | 51% |
| Sr–N | 2.454 | 2 | 0.0042 | 0.0044 | 0.0055 | 0.0071 | 0.0098 | 0.0126 | 65% |
| Sr–N | 2.722 | 4 | 0.0055 | 0.0061 | 0.0085 | 0.0114 | 0.0163 | 0.0212 | 34% |
| Sr–N | 2.754 | 4 | 0.0057 | 0.0066 | 0.0094 | 0.0129 | 0.0184 | 0.0242 | 29% |
| Sr–S | 2.971 | 2 | 0.0036 | 0.0042 | 0.0063 | 0.0087 | 0.0126 | 0.0166 | 50% |
| Sr–S | 2.979 | 4 | 0.0036 | 0.0042 | 0.0062 | 0.0087 | 0.0126 | 0.0165 | 47% |
| Sr–S | 2.982 | 4 | 0.0037 | 0.0044 | 0.0066 | 0.0092 | 0.0134 | 0.0177 | 45% |
| Sr–S | 3.000 | 2 | 0.0038 | 0.0046 | 0.0070 | 0.0099 | 0.0144 | 0.0189 | 44% |

Where a shell is narrow, a measurement sees its thermal σ² and the static variance of its lengths added together. By kind, and split at any gap of over 0.2 Å, these are:

| Pair | Contacts in the primitive cell | Mean length (Å) | Static variance (Å²) | Thermal σ² at 20 K (Å²) | At 300 K | Range of lengths (Å) | Range of σ² at 300 K |
| --- | --- | --- | --- | --- | --- | --- | --- |
| H–N | 2 | 1.034 | 0.0000 | 0.0055 | 0.0055 | 1.034 to 1.034 | 0.0055 to 0.0055 |
| H–S | 4 | 3.144 | 0.0000 | 0.0217 | 0.0362 | 3.144 to 3.144 | 0.0362 to 0.0362 |
| Sr–H from 2.65 Å | 6 | 2.672 | 0.0006 | 0.0256 | 0.0329 | 2.654 to 2.708 | 0.0243 to 0.0371 |
| Sr–H from 3.00 Å | 4 | 2.998 | 0.0000 | 0.0281 | 0.0407 | 2.998 to 2.998 | 0.0407 to 0.0407 |
| Sr–H from 3.46 Å | 2 | 3.455 | 0.0000 | 0.0091 | 0.0115 | 3.455 to 3.455 | 0.0115 to 0.0115 |
| Sr–N from 2.45 Å | 2 | 2.454 | 0.0000 | 0.0042 | 0.0071 | 2.454 to 2.454 | 0.0071 to 0.0071 |
| Sr–N from 2.72 Å | 8 | 2.738 | 0.0003 | 0.0056 | 0.0122 | 2.722 to 2.754 | 0.0114 to 0.0129 |
| Sr–S | 12 | 2.982 | 0.0001 | 0.0036 | 0.0091 | 2.971 to 3.000 | 0.0087 to 0.0099 |

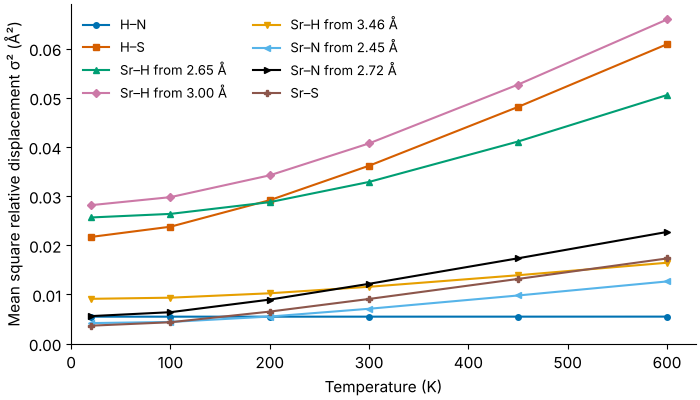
The mean σ² of each kind of near contact in S4. A stiff bond has a small value that rises slowly.

### Pair distribution

Every pair within 13.5 Å adds a Gaussian of variance σ² at its distance. With ρᵢⱼ(r) the pairs of two elements per Å and per atom, each counted from both of its atoms, ρ the atoms per Å³ and w an element's weight, G(r) = Σ wᵢ·wⱼ·ρᵢⱼ(r)/(⟨w⟩²·r) − 4πr·ρ. Here ρ = 1/19.081. For X-rays w is taken as the atomic number, and for neutrons it is the natural element's scattering length in pymatgen's table. That length is negative for H, whose pairs with the other elements give negative peaks. At 300 K, in 1/Å²:

| r (Å) | X-rays | neutrons |
| --- | --- | --- |
| 1.20 | −0.79 | −1.04 |
| 1.30 | −0.86 | −0.86 |
| 1.40 | −0.92 | −0.92 |
| 1.50 | −0.99 | −0.99 |
| 1.60 | −1.05 | −1.05 |
| 1.70 | −1.12 | −1.12 |
| 1.80 | −1.19 | −1.19 |
| 1.90 | −1.25 | −1.25 |
| 2.00 | −1.32 | −1.32 |
| 2.10 | −1.38 | −1.40 |
| 2.20 | −1.44 | −1.48 |
| 2.30 | −1.40 | −1.21 |
| 2.40 | −1.10 | 0.11 |
| 2.50 | −0.99 | 0.34 |
| 2.60 | −0.82 | 0.85 |
| 2.70 | −0.25 | 3.29 |
| 2.80 | 0.31 | 2.88 |
| 2.90 | 2.28 | 1.35 |
| 3.00 | 3.17 | 0.53 |
| 3.10 | 0.32 | −1.45 |
| 3.20 | −1.68 | −2.54 |
| 3.30 | −2.06 | −2.58 |
| 3.40 | −2.04 | −2.43 |
| 3.50 | −1.83 | −2.03 |
| 3.60 | −0.82 | −1.23 |
| 3.70 | 1.52 | 0.15 |
| 3.80 | 4.29 | 2.31 |
| 3.90 | 5.06 | 4.23 |
| 4.00 | 3.80 | 5.11 |
| 4.10 | 2.51 | 4.67 |
| 4.20 | 1.53 | 2.68 |
| 4.30 | 0.39 | 0.15 |
| 4.40 | −0.62 | −1.40 |
| 4.50 | −1.02 | −1.59 |
| 4.60 | −0.60 | −0.70 |
| 4.70 | −0.64 | −0.33 |
| 4.80 | −1.13 | −0.68 |
| 4.90 | −0.70 | −0.18 |
| 5.00 | −0.14 | 0.07 |
| 5.10 | −1.00 | −1.46 |
| 5.20 | −2.20 | −2.79 |
| 5.30 | −2.16 | −2.47 |
| 5.40 | −1.38 | −1.85 |
| 5.50 | −1.45 | −2.20 |
| 5.60 | −2.25 | −2.88 |
| 5.70 | −2.35 | −2.89 |
| 5.80 | −1.12 | −1.91 |
| 5.90 | 0.70 | −0.37 |
| 6.00 | 0.96 | 0.02 |
| 6.10 | −0.04 | −0.60 |
| 6.20 | −0.41 | 0.33 |
| 6.30 | 0.53 | 3.49 |
| 6.40 | 1.96 | 5.92 |
| 6.50 | 2.07 | 5.09 |
| 6.60 | 1.07 | 2.27 |
| 6.70 | 0.78 | 0.26 |
| 6.80 | 2.03 | 0.92 |
| 6.90 | 3.14 | 2.94 |
| 7.00 | 3.13 | 4.15 |
| 7.10 | 2.81 | 4.06 |
| 7.20 | 1.71 | 2.24 |
| 7.30 | −0.01 | −0.62 |
| 7.40 | −1.16 | −2.72 |
| 7.50 | −1.73 | −3.69 |
| 7.60 | −2.41 | −4.31 |
| 7.70 | −3.09 | −4.78 |
| 7.80 | −2.92 | −4.42 |
| 7.90 | −1.48 | −2.83 |
| 8.00 | −0.58 | −1.58 |

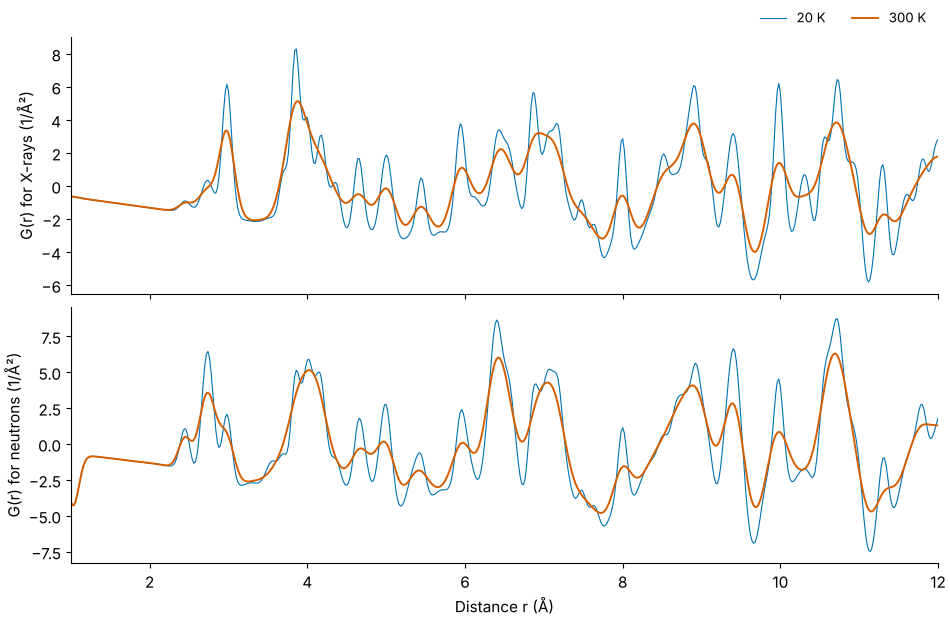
The reduced pair distribution function of S4 at 20 and 300 K, weighted for X-rays and for neutrons. The peaks' widths come from harmonic vibration alone, with no instrument's blur.

### Kinetic energies and isotopes

An atom's kinetic energy K is half of its share of every mode's energy, and its mean force constant is its mass times its mean square angular frequency. K exceeds the classical 3kT/2 by an amount that, when hot, goes as the force constant over the mass, so among one element's sites the stiffest draws the heavy isotopes most. Modes too soft to count elsewhere are given their classical energy here. For a nominal isotope one unit heavier than the element's mean mass m, whether or not it has one, ln β = (K/kT − 3/2)/(m + 1), to first order in the mass. For the first site below at 300 K that is (137.203/25.852 − 1.5)/(1.01 + 1) = 1896.05×10⁻³. Between two phases at equilibrium the difference of their 1000 ln β is the vibrational part of the fractionation, per thousand. In the heaviest elements the nucleus's size matters more.

| Element | Atoms | Nearest neighbour (Å) | K at 20 K (meV) | K at 300 K | K at 600 K | Force constant (N/m) | 1000 ln β at 300 K | At 600 K |
| --- | --- | --- | --- | --- | --- | --- | --- | --- |
| H | 2 | 1.034 | 131.972 | 137.203 | 156.929 | 213 | 1896.05 | 764.52 |
| N | 2 | 1.034 | 34.359 | 51.519 | 86.110 | 274 | 32.84 | 11.02 |
| S | 2 | 2.971 | 19.575 | 42.202 | 79.296 | 89 | 4.01 | 1.02 |
| Sr | 2 | 2.654 | 11.802 | 40.154 | 78.253 | 97 | 0.60 | 0.15 |
| Sr | 2 | 2.454 | 12.235 | 40.315 | 78.337 | 109 | 0.67 | 0.17 |

## Limits

As a test, six supercells were drawn from the harmonic phonons' own distribution of displacements, with zero-point motion. This is the rms force that the harmonic constants miss in them, as a share of the whole, at the first of 100, 300 and 600 K where it passes 40%. A large share need not shift an element's mean frequency much.

| T (K) | All atoms of S4 | H | N | S | Sr |
| --- | --- | --- | --- | --- | --- |
| 100 | 53% | 54% | 54% | 13% | 23% |

The motion is harmonic, so the peaks are symmetric. These values have no error bar of their own. In S4 53% of the rms force at 100 K isn't harmonic, so its values at that temperature and above are rough. No separate long-range electric term is added to the phonons, so the splitting of longitudinal from transverse optical modes is missing at Γ and rough near it. A shell ends at the widest gap in its distances that begins within 1.35 times the shortest. For loose contacts a small change of structure can move that end far, so their counts and means can't be compared between polymorphs. The H–S contacts stop at 3.144 Å, and the next is at 3.792 Å. Hydrogen's ln β is rough, since it is first order in a mass that doubles.
